# Inelastic neutron scattering: Ag4B2OF8, polymorph S38

The nominal charges in Ag4B2OF8 are Ag +1, B +3, O -2 and F -1.

The phonons here are calculated in the learned interatomic potential that was used for the structure search.

A neutron that creates a phonon loses that phonon's energy, so the scattering at each momentum transfer Q maps the spectrum. For one mode of angular frequency ω and eigenvector e, the strength is |Σ b·exp(−Q·U·Q/2)·(Q·e)/√m|²·(n + 1)·ħ/(2ω). Σ runs over the primitive cell's N atoms, b is the natural element's coherent scattering length in pymatgen's table, U the atom's mean square displacement, m its mass and n the mode's occupation. The dynamical matrix is taken at Q with the atoms' positions in its phases, so e already holds the phase factor through which the atoms interfere. S(Q, E) is the sum of the strengths in an energy bin, averaged over the directions of Q, and divided by N and by the bin's width. Modes under 0.1 THz are left out.

## Polymorph S38

The phonons are the learned potential's, from a supercell of 3450 atoms. In each of 40 shells of Q, 0.25 1/Å thick, 100 vectors were drawn at random. The table gives S(Q, E) in thousandths of fm² per meV and atom, averaged over ranges of Q in 1/Å. Empty rows are skipped. Below the optical modes the scattering comes from few of the vectors, and is the least sure. Warming fills the low modes, but its thermal factor also weakens every one-phonon line, so the warm spectrum can lie under the cold one at high energies.

| Energy (meV) | 20 K, Q 0 to 2 | 20 K, Q 2 to 4 | 20 K, Q 4 to 6 | 20 K, Q 6 to 8 | 20 K, Q 8 to 10 | 300 K, Q 2 to 10 |
| --- | --- | --- | --- | --- | --- | --- |
| 0.0 to 2.6 | 2.3 | 39.2 | 94.0 | 140.6 | 204.9 | 312.5 |
| 2.6 to 5.2 | 7.3 | 108.6 | 255.4 | 392.7 | 592.4 | 530.0 |
| 5.2 to 7.8 | 7.4 | 83.7 | 202.8 | 322.3 | 486.2 | 310.8 |
| 7.8 to 10.4 | 6.1 | 54.3 | 138.4 | 217.9 | 329.5 | 172.6 |
| 10.4 to 13.0 | 7.8 | 53.7 | 124.9 | 208.9 | 309.8 | 130.5 |
| 13.0 to 15.6 | 5.8 | 39.5 | 94.4 | 159.8 | 234.7 | 86.7 |
| 15.6 to 18.2 | 3.2 | 22.3 | 53.8 | 86.9 | 126.8 | 42.0 |
| 18.2 to 20.8 | 0.6 | 4.3 | 8.7 | 16.5 | 22.3 | 6.9 |
| 20.8 to 23.4 | 2.2 | 13.6 | 35.8 | 58.6 | 80.8 | 27.0 |
| 23.4 to 26.0 | 1.6 | 7.7 | 21.2 | 34.5 | 49.4 | 14.9 |
| 26.0 to 28.6 | 1.3 | 6.3 | 18.3 | 30.7 | 43.9 | 11.6 |
| 28.6 to 31.2 | 0.5 | 4.1 | 9.3 | 15.9 | 24.3 | 6.7 |
| 31.2 to 33.8 | 0.8 | 3.7 | 11.3 | 20.1 | 25.0 | 7.6 |
| 33.8 to 36.4 | 1.7 | 9.7 | 26.5 | 45.1 | 62.6 | 15.7 |
| 36.4 to 39.0 | 3.3 | 17.0 | 49.7 | 77.9 | 109.4 | 23.9 |
| 39.0 to 41.6 | 1.8 | 7.0 | 20.8 | 32.1 | 43.2 | 10.5 |
| 41.6 to 44.2 | 0.6 | 3.1 | 8.0 | 13.3 | 18.6 | 4.6 |
| 46.8 to 49.4 | 0.6 | 2.8 | 8.4 | 13.7 | 15.5 | 3.2 |
| 49.4 to 52.0 | 0.5 | 2.1 | 5.9 | 9.7 | 11.8 | 2.3 |
| 54.6 to 57.2 | 0.8 | 3.8 | 14.0 | 18.6 | 29.8 | 5.2 |
| 57.2 to 59.8 | 0.0 | 0.1 | 0.8 | 0.9 | 1.4 | 0.3 |
| 59.8 to 62.4 | 0.9 | 5.9 | 26.6 | 34.3 | 52.3 | 9.5 |
| 67.6 to 70.2 | 0.7 | 3.1 | 12.3 | 17.5 | 26.7 | 5.1 |
| 70.2 to 72.8 | 0.3 | 1.9 | 13.9 | 15.2 | 25.0 | 4.9 |
| 75.4 to 78.0 | 0.4 | 1.7 | 7.9 | 12.2 | 17.3 | 3.6 |
| 78.0 to 80.6 | 0.2 | 0.6 | 2.9 | 3.8 | 6.0 | 1.2 |
| 91.0 to 93.6 | 1.1 | 2.4 | 8.7 | 14.8 | 20.4 | 4.2 |
| 98.8 to 101.4 | 0.8 | 1.8 | 7.7 | 13.7 | 16.4 | 3.8 |
| 101.4 to 104.0 | 0.1 | 0.2 | 0.8 | 1.2 | 1.3 | 0.4 |
| 117.0 to 119.6 | 0.1 | 1.1 | 1.6 | 3.6 | 5.2 | 1.1 |
| 119.6 to 122.2 | 0.3 | 4.9 | 7.0 | 16.6 | 20.0 | 4.9 |
| 122.2 to 124.8 | 0.3 | 3.6 | 5.4 | 11.1 | 14.7 | 3.6 |
| 124.8 to 127.4 | 0.3 | 3.7 | 5.0 | 11.4 | 15.3 | 3.6 |
| 127.4 to 130.0 | 0.1 | 0.7 | 0.7 | 2.0 | 2.6 | 0.6 |
| 130.0 to 132.6 | 0.0 | 0.5 | 0.6 | 1.6 | 1.7 | 0.5 |
| 132.6 to 135.2 | 0.2 | 2.2 | 2.9 | 8.0 | 10.8 | 2.4 |
| 135.2 to 137.8 | 0.1 | 1.1 | 2.0 | 4.4 | 6.0 | 1.4 |
| 137.8 to 140.4 | 0.0 | 0.2 | 0.2 | 0.6 | 0.8 | 0.2 |
| 140.4 to 143.0 | 0.2 | 2.1 | 3.4 | 8.6 | 10.6 | 2.7 |
| 143.0 to 145.6 | 0.3 | 3.0 | 4.3 | 11.6 | 13.2 | 3.6 |
| 145.6 to 148.2 | 0.1 | 1.1 | 1.9 | 4.3 | 5.7 | 1.4 |
| 148.2 to 150.8 | 0.0 | 0.9 | 0.9 | 3.0 | 2.9 | 0.9 |
| 150.8 to 153.4 | 0.0 | 0.1 | 0.1 | 0.2 | 0.4 | 0.1 |

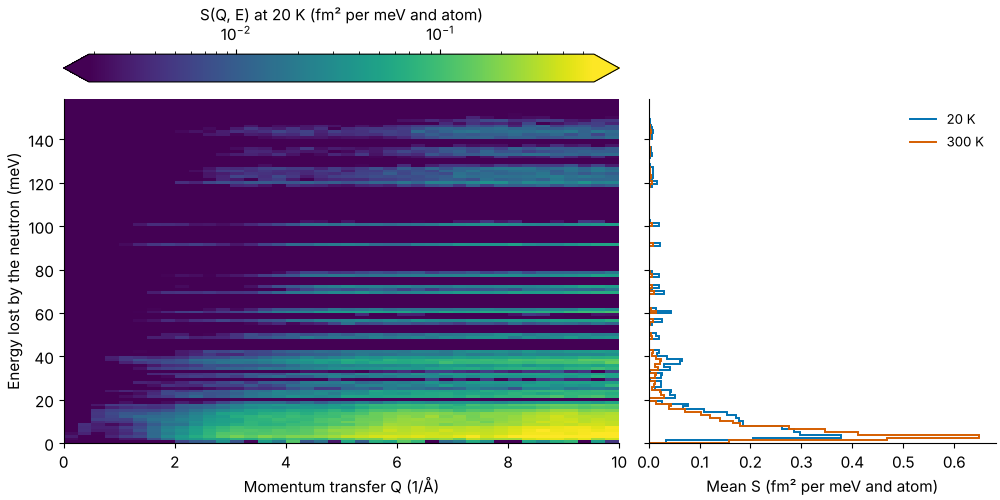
The coherent one-phonon scattering by a powder of S38 at 20 K (left, on a logarithmic scale), and its mean over Q from 2 to 10 1/Å at two temperatures (right). The speckle comes from sampling 100 vectors in each shell of Q.

These are the peaks of the mean spectrum at 20 K. A peak is a bin, 1.30 meV wide, that stands over three combined standard errors above the dip between it and any higher one. The search starts after the first bin that lies wholly above 0.1 THz, and at most the ten highest are listed.

| Energy (meV) | THz | S (fm² per meV and atom) | Standard error of S over ten batches of directions |
| --- | --- | --- | --- |
| 3.2 | 0.79 | 0.3782 | ±0.0080 |
| 17.5 | 4.24 | 0.0772 | ±0.0010 |
| 21.4 | 5.19 | 0.0525 | ±0.0014 |
| 27.9 | 6.76 | 0.0253 | ±0.0010 |
| 31.8 | 7.70 | 0.0271 | ±0.0007 |
| 34.4 | 8.33 | 0.0423 | ±0.0009 |
| 38.3 | 9.27 | 0.0661 | ±0.0005 |
| 56.5 | 13.67 | 0.0260 | ±0.0006 |
| 60.4 | 14.61 | 0.0443 | ±0.0008 |
| 69.5 | 16.81 | 0.0298 | ±0.0009 |

## Limits

As a test, six supercells were drawn from the harmonic phonons' own distribution of displacements, with zero-point motion. This is the rms force that the harmonic constants miss in them, as a share of the whole, at the first of 100, 300 and 600 K where it passes 40%. The test's supercell is smaller than the phonons', and has harmonic constants of its own. A large share need not shift an element's mean frequency much.

| T (K) | All atoms of S38 | B | O | F | Ag |
| --- | --- | --- | --- | --- | --- |
| 300 | 44% | 27% | 33% | 56% | 62% |

The bars cover the sampling alone. Incoherent scattering, absorption, scattering by several phonons and the modes' widths are left out, as is which Q and E an instrument can reach. For these phonons DFT's structure of S38 was relaxed afresh in the learned potential, which changed it by 4.7% in volume and up to 0.55 Å in an atom's place. The phonons are those of the result, which can differ from the search's structure too. With the force constants interpolated between the supercell's own wave vectors, S38 has imaginary modes down to 0.11i THz, which are left out of any sum that meets them. At q = (0, −1/8, 0) in the conventional cell's reciprocal axes, interpolation gives 0.11i THz, and a supercell that holds that wave vector gives 0.23 THz. So that mode is an artefact of the interpolation. In S38 44% of the rms force at 300 K isn't harmonic, so its values at that temperature and above are rough. No separate long-range electric term is added to the phonons, so the splitting of longitudinal from transverse optical modes is missing at Γ and rough near it. Neutrons are strongly absorbed by natural B, and that absorption is left out.
